# Optical properties: BaTi4Ge8, polymorph S1

BaTi4Ge8 is treated as an alloy, with no charges.

It is one ordered structure, in space group Amm2.

### Set-up

The cell has 26 atoms, and these vectors in Å, which fix the axes x, y and z and all fractional coordinates: a₁ = (0.0000, -3.6734, 0.0000); a₂ = (7.2434, 0.0000, 0.0000); a₃ = (0.0000, 1.8367, 18.0407). The ground state is that of r²SCAN+rVV10 in VASP, at 600 eV on a 9×5×2 mesh, with 340 valence electrons.

```
       N       E                     dE             d eps       ncg     rms          rms(c)
DAV:   1    -0.407292899691E+03   -0.40729E+03   -0.22217E+01 18560   0.434E+01    0.107E+01
DAV:   2    -0.442273403949E+03   -0.34981E+02   -0.11872E+02 20808   0.773E+01    0.368E+01
DAV:   3    -0.403341769123E+03    0.38932E+02   -0.80393E+01 20192   0.587E+01    0.127E+01
DAV:   4    -0.402242882431E+03    0.10989E+01   -0.15817E+01 20064   0.243E+01    0.587E+00
DAV:   5    -0.402100557058E+03    0.14233E+00   -0.42679E+00 20944   0.126E+01    0.366E+00
DAV:   6    -0.402018866484E+03    0.81691E-01   -0.12075E+00 21208   0.698E+00    0.275E+00
DAV:   7    -0.401940298232E+03    0.78568E-01   -0.94299E-01 19096   0.534E+00    0.122E+00
DAV:   8    -0.401962313226E+03   -0.22015E-01   -0.26639E-01 18984   0.455E+00    0.104E+00
DAV:   9    -0.401965494208E+03   -0.31810E-02   -0.84052E-02 21608   0.271E+00    0.763E-01
DAV:  10    -0.401965253609E+03    0.24060E-03   -0.50435E-02 20648   0.200E+00    0.235E-01
DAV:  11    -0.401966595064E+03   -0.13415E-02   -0.19362E-02 19016   0.161E+00    0.216E-01
DAV:  12    -0.401966371278E+03    0.22379E-03   -0.69325E-03 21128   0.756E-01    0.151E-01
DAV:  13    -0.401966470099E+03   -0.98821E-04   -0.21157E-03 21216   0.324E-01    0.989E-02
DAV:  14    -0.401966422957E+03    0.47142E-04   -0.90432E-04 19184   0.253E-01    0.307E-02
DAV:  15    -0.401966446472E+03   -0.23515E-04   -0.35161E-04 18624   0.122E-01    0.234E-02
DAV:  16    -0.401966447638E+03   -0.11656E-05   -0.11290E-04 11664   0.744E-02    0.141E-02
DAV:  17    -0.401966448071E+03   -0.43326E-06   -0.44142E-05  9080   0.634E-02
   1 F= -.40196645E+03 E0= -.40194158E+03  d E =-.497345E-01
```

Its density was then held while many empty bands were found on other meshes. ε₂ is the sum of the squared dipoles of all the vertical transitions at each energy, broadened by Gaussians of 0.2 eV, and ε₁ follows from it by the Kramers–Kronig relation. This treats electrons and holes as independent, so it has no excitons, no local fields and no transitions that need a phonon. These are the optical run's main settings.

```
ENCUT = 600
NBANDS = 315
ISMEAR = 0
SIGMA = 0.2
METAGGA = R2SCAN
LUSE_VDW = True
BPARAM = 11.95
CPARAM = 0.0093
ICHARG = 11
LOPTICS = True
OMEGAMAX = 120
NEDOS = 12001
CSHIFT = 0.01
```

### Convergence

Bands cross the Fermi level, so there is no gap, and the free electrons screen light with a plasma energy ωp, which their velocities at the Fermi level set. The run has no spin. Magnetic order or a larger cell, which it doesn't allow, could open a gap. A run is complete up to its top band's lowest level, measured from the Fermi level, and VASP rounds the number of bands up to suit its processors.

On the 8×4×2 mesh VASP gives this tensor of ωp², in eV²:

```
 plasma frequency squared (from intraband transitions)
       4.230       0.000       0.000
       0.000       8.550       0.000
       0.000       0.000       0.858
```

On the 9×5×2 mesh VASP gives this tensor of ωp², in eV²:

```
 plasma frequency squared (from intraband transitions)
       4.362       0.000       0.000
       0.000       8.342       0.000
       0.000       0.000       0.686
```

On the 10×5×2 mesh VASP gives this tensor of ωp², in eV²:

```
 plasma frequency squared (from intraband transitions)
       4.751       0.000       0.000
       0.000       7.506       0.000
       0.000       0.000       0.694
```

| Mesh | Distinct points | Bands | Complete to (eV) | ωp² along x (eV²) | Along y | Along z |
| --- | --- | --- | --- | --- | --- | --- |
| 8×4×2 | 27 | 320 | 17.14 | 4.23 | 8.55 | 0.86 |
| 9×5×2 | 30 | 320 | 17.12 | 4.36 | 8.34 | 0.69 |
| 10×5×2 | 33 | 320 | 17.12 | 4.75 | 7.51 | 0.69 |

A metal's sums are rough, so the meshes are averaged. The free electrons add −ωp² / (ω (ω + iγ)) to the tensor, with an assumed damping γ of 0.1 eV. VASP's mean ωp² is 4.442 eV², whose root is 2.11 eV. That is rough, and its filling is smeared by 0.2 eV. The calculation of the carriers, which interpolates the bands to a far denser mesh, gave principal plasma energies of 0.586, 1.893 and 2.338 eV. Those are used from here on, along their own axes: 0.586 eV along (0.00, 0.00, 1.00), 1.893 eV along (1.00, 0.00, 0.00) and 2.338 eV along (0.00, 1.00, 0.00).

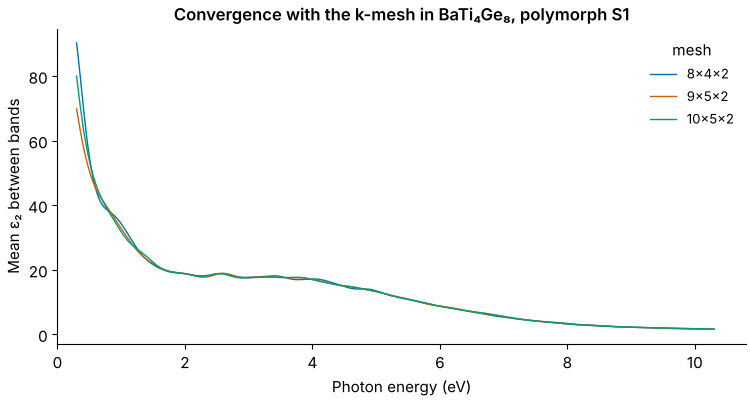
The mean ε₂ of transitions between bands on each k-mesh, as calculated, with no shift and no further smoothing.

### The spectrum

 These are rows of VASP's imaginary part, every 0.1 eV and then every 0.5, on the 10×5×2 mesh, which has only the transitions between bands.

```
  frequency dependent IMAGINARY DIELECTRIC FUNCTION (independent particle, no local field effects) density-density
     E(ev)      X         Y         Z
    0.100000   79.920618   96.460109   27.218744
    0.200000  105.659947  125.864497   40.527247
    0.300000   91.980710  107.540612   40.653544
    0.400000   73.532652   84.376319   35.989714
    0.500000   61.473297   68.358490   31.653253
    0.600000   53.608452   57.797462   28.594793
    0.700000   46.625658   52.108652   26.640878
    0.800000   39.973830   48.938193   25.700059
    0.900000   34.861333   44.840223   25.218549
    1.000000   31.542274   39.410659   24.464750
    1.100000   29.121411   34.694508   23.580322
    1.200000   26.766745   31.775916   23.162214
    1.300000   24.382818   29.754787   23.050138
    1.400000   22.223936   27.618567   22.531506
    1.500000   20.461977   25.394221   21.286539
    1.600000   19.261985   23.465345   19.663575
    1.700000   18.633447   21.976356   18.551906
    1.800000   18.339884   20.809263   18.541796
    1.900000   18.271185   19.767598   19.178857
    2.000000   18.457678   18.576868   19.577442
    2.100000   18.740726   17.152456   19.363532
    2.200000   18.919512   16.042959   18.914124
    2.300000   19.109121   15.786029   18.908191
    2.400000   19.509574   16.201013   19.477803
    2.500000   19.939230   16.697819   19.867255
    2.600000   19.963589   16.760655   19.482870
    2.700000   19.494748   16.327055   18.767752
    2.800000   19.008486   15.786613   18.324060
    2.900000   18.925965   15.472446   18.141616
    3.000000   19.102970   15.492593   17.989249
    3.100000   19.100499   15.926385   17.844024
    3.200000   18.755626   16.715268   17.803731
    3.300000   18.295881   17.455227   17.767632
    3.400000   18.035688   17.745370   17.560227
    3.500000   18.049236   17.694272   17.254128
    3.600000   18.057620   17.795834   17.053716
    3.700000   17.750900   18.315466   17.046914
    3.800000   17.139084   18.880195   17.072572
    3.900000   16.440784   18.963819   16.893885
    4.000000   15.747556   18.542987   16.619070
    4.100000   15.053353   17.863550   16.578659
    4.200000   14.404075   17.037382   16.813885
    4.300000   13.808186   16.204617   17.080225
    4.400000   13.263063   15.607556   17.205770
    4.500000   12.824740   15.272907   17.183423
    4.600000   12.538471   14.892714   16.993708
    4.700000   12.449322   14.273228   16.553964
    4.800000   12.553316   13.637449   15.903656
    4.900000   12.698904   13.154758   15.226660
    5.000000   12.685119   12.693450   14.624706
    5.100000   12.378292   12.179461   14.041308
    5.200000   11.734330   11.726961   13.416649
    5.300000   10.901744   11.428170   12.808711
    5.400000   10.188203   11.221826   12.302522
    5.500000    9.750297   10.985321   11.874630
    5.600000    9.466658   10.665949   11.413073
    5.700000    9.145703   10.297146   10.864454
    5.800000    8.711514    9.903250   10.319168
    5.900000    8.202048    9.491557    9.863943
    6.000000    7.724694    9.101924    9.451858
    6.100000    7.390665    8.735101    9.017253
    6.200000    7.153338    8.358002    8.556703
    6.300000    6.870090    7.996247    8.118589
    6.400000    6.541769    7.707131    7.782711
    6.500000    6.248765    7.511316    7.537079
    6.600000    5.991771    7.359869    7.283738
    6.700000    5.730507    7.142759    6.981448
    6.800000    5.445875    6.787693    6.639849
    6.900000    5.138012    6.336935    6.255625
    7.000000    4.819492    5.875078    5.850098
    7.100000    4.530142    5.442634    5.479294
    7.200000    4.308258    5.049186    5.164326
    7.300000    4.159158    4.692287    4.885440
    7.400000    4.062039    4.366523    4.628619
    7.500000    3.980852    4.072551    4.392993
    7.600000    3.902769    3.818531    4.166667
    7.700000    3.849218    3.612979    3.923490
    7.800000    3.802448    3.420920    3.654773
    7.900000    3.705037    3.198604    3.376958
    8.000000    3.572934    2.983872    3.117941
    8.100000    3.476420    2.841319    2.912676
    8.200000    3.408274    2.743914    2.776640
    8.300000    3.308188    2.613749    2.687567
    8.400000    3.180845    2.439081    2.612849
    8.500000    3.075732    2.266491    2.540704
    8.600000    2.999956    2.131729    2.483244
    8.700000    2.928665    2.040175    2.446581
    8.800000    2.857757    1.975958    2.412727
    8.900000    2.797852    1.912699    2.359799
    9.000000    2.744107    1.836277    2.275864
    9.100000    2.684655    1.763713    2.175131
    9.200000    2.617999    1.715054    2.095073
    9.300000    2.549003    1.680512    2.049050
    9.400000    2.482003    1.637439    2.015417
    9.500000    2.416374    1.576436    1.985529
    9.600000    2.352207    1.507152    1.974303
    9.700000    2.291915    1.452371    1.968351
    9.800000    2.237836    1.421550    1.929047
    9.900000    2.189932    1.394955    1.860137
   10.000000    2.142171    1.356911    1.803757
   10.100000    2.095641    1.321001    1.776091
   10.200000    2.052438    1.299312    1.755406
   10.300000    1.991961    1.279356    1.720870
   10.500000    1.713701    1.222401    1.610524
   11.000000    1.192461    1.068408    1.202450
   11.500000    1.015249    0.948102    1.024538
   12.000000    0.958796    0.801780    0.844110
   12.500000    0.934465    0.692821    0.700148
   13.000000    0.791259    0.543618    0.616683
   13.500000    0.549615    0.467378    0.514797
   14.000000    0.503092    0.722932    0.445496
   14.500000    0.650354    1.025862    0.459798
   15.000000    0.652825    0.633564    0.485247
   15.500000    0.744246    0.552321    0.595423
   16.000000    0.777919    0.677588    0.552786
   16.500000    0.684392    0.668865    0.576200
   17.000000    0.521489    0.533310    0.555010
```

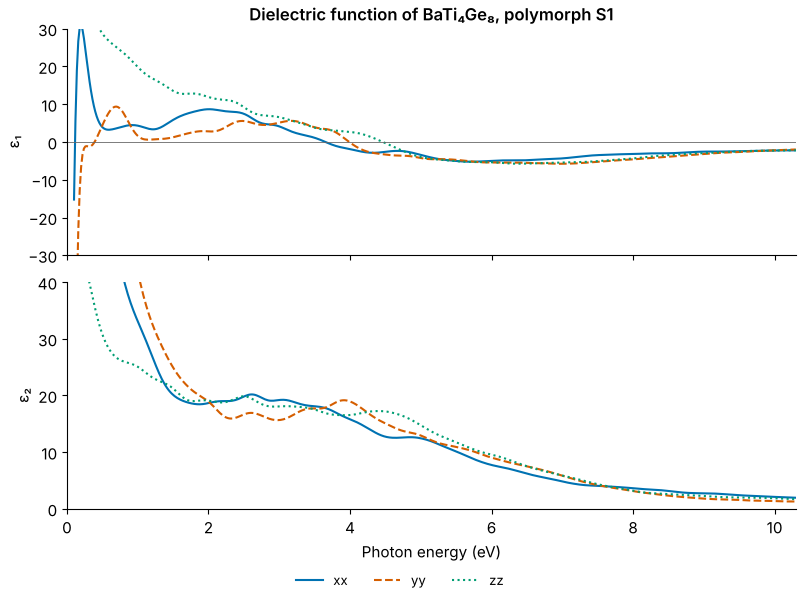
The real (top) and imaginary (bottom) diagonal parts of the dielectric tensor from independent transitions in r²SCAN+rVV10, with the free electrons' term. It is drawn from 0.1 eV, with the scales cut.

The table gives the tensor that results, in the axes above, each value as a mean over 0.02 eV. The complex index is n + ik = √ε, the absorption coefficient is α = 4πk/λ, and the reflectance face on is |(√ε − 1)/(√ε + 1)|². In the table n, k and α are those of the mean of the tensor's diagonal, and R is the mean over its three principal polarisations.

| Energy (eV) | ε₁ xx | ε₁ yy | ε₁ zz | ε₂ xx | ε₂ yy | ε₂ zz | n | k | α (1/µm) | R (%) |
| --- | --- | --- | --- | --- | --- | --- | --- | --- | --- | --- |
| 0.2 | 30.89 | -6.66 | 54.57 | 143.96 | 168.69 | 43.43 | 8.598 | 6.903 | 13.99 | 73.9 |
| 0.3 | 18.68 | -1.18 | 40.77 | 112.47 | 118.24 | 40.83 | 7.483 | 6.048 | 18.39 | 71.3 |
| 0.4 | 8.05 | 0.32 | 32.58 | 87.26 | 86.40 | 35.26 | 6.504 | 5.353 | 21.70 | 68.6 |
| 0.5 | 3.93 | 4.39 | 28.71 | 68.37 | 67.72 | 30.80 | 5.888 | 4.724 | 23.94 | 65.8 |
| 0.6 | 3.24 | 8.00 | 26.62 | 55.37 | 57.82 | 28.10 | 5.540 | 4.251 | 25.85 | 63.5 |
| 0.7 | 3.61 | 9.36 | 25.10 | 46.63 | 53.25 | 26.66 | 5.326 | 3.960 | 28.09 | 61.9 |
| 0.8 | 4.13 | 7.61 | 23.59 | 40.59 | 50.53 | 26.00 | 5.126 | 3.808 | 30.87 | 60.8 |
| 0.9 | 4.46 | 4.23 | 21.81 | 36.32 | 46.76 | 25.62 | 4.889 | 3.706 | 33.81 | 59.9 |
| 1.0 | 4.32 | 1.63 | 19.87 | 33.10 | 41.68 | 25.06 | 4.636 | 3.589 | 36.38 | 58.9 |
| 1.1 | 3.78 | 0.67 | 18.14 | 30.16 | 36.72 | 24.15 | 4.404 | 3.445 | 38.41 | 57.7 |
| 1.2 | 3.35 | 0.64 | 16.90 | 27.05 | 32.82 | 23.22 | 4.215 | 3.286 | 39.97 | 56.3 |
| 1.3 | 3.65 | 0.75 | 15.88 | 23.98 | 29.80 | 22.58 | 4.068 | 3.128 | 41.22 | 54.9 |
| 1.4 | 4.66 | 0.90 | 14.73 | 21.59 | 27.19 | 22.05 | 3.957 | 2.983 | 42.33 | 53.4 |
| 1.5 | 5.84 | 1.24 | 13.53 | 20.10 | 24.92 | 21.22 | 3.873 | 2.851 | 43.34 | 52.0 |
| 1.6 | 6.81 | 1.74 | 12.81 | 19.26 | 23.10 | 20.07 | 3.815 | 2.727 | 44.22 | 50.8 |
| 1.7 | 7.51 | 2.23 | 12.76 | 18.78 | 21.69 | 19.19 | 3.792 | 2.622 | 45.18 | 49.8 |
| 1.8 | 8.04 | 2.64 | 12.82 | 18.50 | 20.60 | 19.00 | 3.790 | 2.555 | 46.61 | 49.2 |
| 1.9 | 8.47 | 2.86 | 12.49 | 18.45 | 19.78 | 19.12 | 3.784 | 2.526 | 48.64 | 48.9 |
| 2.0 | 8.67 | 2.80 | 11.90 | 18.65 | 18.91 | 19.08 | 3.756 | 2.513 | 50.95 | 48.6 |
| 2.1 | 8.53 | 2.85 | 11.42 | 18.90 | 17.69 | 18.87 | 3.714 | 2.489 | 52.97 | 48.2 |
| 2.2 | 8.23 | 3.50 | 11.19 | 18.99 | 16.49 | 18.76 | 3.692 | 2.448 | 54.59 | 47.6 |
| 2.3 | 8.03 | 4.54 | 10.98 | 19.01 | 15.93 | 19.01 | 3.706 | 2.426 | 56.56 | 47.3 |
| 2.4 | 7.90 | 5.36 | 10.36 | 19.26 | 16.12 | 19.55 | 3.729 | 2.455 | 59.72 | 47.5 |
| 2.5 | 7.46 | 5.55 | 9.21 | 19.80 | 16.64 | 19.84 | 3.713 | 2.526 | 64.01 | 48.1 |
| 2.6 | 6.46 | 5.15 | 8.00 | 20.17 | 16.92 | 19.50 | 3.640 | 2.591 | 68.28 | 48.4 |
| 2.7 | 5.34 | 4.66 | 7.26 | 19.90 | 16.67 | 18.79 | 3.541 | 2.605 | 71.30 | 48.3 |
| 2.8 | 4.75 | 4.50 | 6.99 | 19.30 | 16.16 | 18.24 | 3.472 | 2.577 | 73.14 | 47.9 |
| 2.9 | 4.56 | 4.71 | 6.84 | 19.06 | 15.74 | 18.03 | 3.448 | 2.553 | 75.05 | 47.6 |
| 3.0 | 4.12 | 5.12 | 6.56 | 19.19 | 15.65 | 18.06 | 3.440 | 2.563 | 77.92 | 47.6 |
| 3.1 | 3.34 | 5.49 | 6.08 | 19.18 | 15.95 | 18.10 | 3.420 | 2.594 | 81.50 | 47.9 |
| 3.2 | 2.58 | 5.57 | 5.54 | 18.86 | 16.57 | 18.05 | 3.389 | 2.631 | 85.32 | 48.3 |
| 3.3 | 2.05 | 5.21 | 4.98 | 18.47 | 17.24 | 17.96 | 3.349 | 2.671 | 89.34 | 48.7 |
| 3.4 | 1.62 | 4.53 | 4.38 | 18.21 | 17.64 | 17.81 | 3.297 | 2.713 | 93.49 | 49.0 |
| 3.5 | 1.11 | 3.88 | 3.78 | 18.08 | 17.70 | 17.51 | 3.235 | 2.746 | 97.41 | 49.3 |
| 3.6 | 0.42 | 3.54 | 3.35 | 17.92 | 17.71 | 17.09 | 3.176 | 2.766 | 100.93 | 49.5 |
| 3.7 | -0.37 | 3.28 | 3.14 | 17.56 | 18.10 | 16.73 | 3.130 | 2.790 | 104.61 | 49.7 |
| 3.8 | -1.06 | 2.55 | 3.01 | 16.97 | 18.77 | 16.56 | 3.082 | 2.828 | 108.93 | 50.2 |
| 3.9 | -1.52 | 1.26 | 2.83 | 16.33 | 19.14 | 16.50 | 3.017 | 2.871 | 113.50 | 50.7 |
| 4.0 | -1.90 | -0.17 | 2.65 | 15.80 | 18.94 | 16.53 | 2.940 | 2.907 | 117.84 | 51.1 |
| 4.1 | -2.31 | -1.38 | 2.39 | 15.25 | 18.28 | 16.72 | 2.856 | 2.932 | 121.83 | 51.5 |
| 4.2 | -2.68 | -2.27 | 1.94 | 14.58 | 17.40 | 16.98 | 2.770 | 2.946 | 125.39 | 51.9 |
| 4.3 | -2.86 | -2.80 | 1.29 | 13.85 | 16.48 | 17.17 | 2.687 | 2.946 | 128.40 | 52.1 |
| 4.4 | -2.82 | -3.10 | 0.52 | 13.18 | 15.70 | 17.24 | 2.615 | 2.939 | 131.07 | 52.1 |
| 4.5 | -2.61 | -3.33 | -0.31 | 12.72 | 15.06 | 17.18 | 2.554 | 2.933 | 133.79 | 52.1 |
| 4.6 | -2.41 | -3.52 | -1.17 | 12.53 | 14.46 | 16.95 | 2.497 | 2.933 | 136.73 | 52.2 |
| 4.7 | -2.37 | -3.61 | -1.99 | 12.54 | 13.93 | 16.58 | 2.443 | 2.937 | 139.90 | 52.3 |
| 4.8 | -2.55 | -3.68 | -2.77 | 12.61 | 13.57 | 16.09 | 2.388 | 2.950 | 143.51 | 52.7 |
| 4.9 | -2.94 | -3.90 | -3.47 | 12.60 | 13.31 | 15.46 | 2.322 | 2.970 | 147.52 | 53.2 |
| 5.0 | -3.42 | -4.25 | -4.00 | 12.43 | 12.92 | 14.73 | 2.239 | 2.984 | 151.23 | 53.8 |
| 5.1 | -3.90 | -4.51 | -4.36 | 12.11 | 12.37 | 13.99 | 2.151 | 2.981 | 154.07 | 54.3 |
| 5.2 | -4.33 | -4.57 | -4.58 | 11.65 | 11.83 | 13.31 | 2.070 | 2.963 | 156.15 | 54.5 |
| 5.3 | -4.64 | -4.56 | -4.74 | 11.13 | 11.44 | 12.74 | 2.001 | 2.941 | 157.98 | 54.7 |
| 5.4 | -4.85 | -4.60 | -4.91 | 10.61 | 11.16 | 12.24 | 1.939 | 2.924 | 160.01 | 54.9 |
| 5.5 | -5.03 | -4.73 | -5.08 | 10.11 | 10.91 | 11.73 | 1.875 | 2.910 | 162.21 | 55.2 |
| 5.6 | -5.18 | -4.91 | -5.21 | 9.57 | 10.62 | 11.21 | 1.809 | 2.894 | 164.23 | 55.5 |
| 5.7 | -5.23 | -5.12 | -5.29 | 9.02 | 10.29 | 10.70 | 1.742 | 2.872 | 165.92 | 55.9 |
| 5.8 | -5.19 | -5.31 | -5.32 | 8.51 | 9.88 | 10.24 | 1.678 | 2.844 | 167.20 | 56.1 |
| 5.9 | -5.10 | -5.41 | -5.32 | 8.08 | 9.42 | 9.86 | 1.622 | 2.812 | 168.14 | 56.2 |
| 6.0 | -4.99 | -5.43 | -5.37 | 7.72 | 9.02 | 9.54 | 1.575 | 2.782 | 169.18 | 56.2 |
| 6.1 | -4.90 | -5.45 | -5.49 | 7.44 | 8.67 | 9.23 | 1.530 | 2.760 | 170.66 | 56.4 |
| 6.2 | -4.88 | -5.47 | -5.64 | 7.19 | 8.34 | 8.83 | 1.480 | 2.743 | 172.34 | 56.7 |
| 6.3 | -4.90 | -5.47 | -5.74 | 6.88 | 8.02 | 8.37 | 1.426 | 2.721 | 173.74 | 57.1 |
| 6.4 | -4.89 | -5.48 | -5.75 | 6.54 | 7.75 | 7.92 | 1.373 | 2.695 | 174.80 | 57.4 |
| 6.5 | -4.83 | -5.53 | -5.72 | 6.19 | 7.48 | 7.50 | 1.323 | 2.667 | 175.68 | 57.7 |
| 6.6 | -4.73 | -5.59 | -5.67 | 5.88 | 7.19 | 7.12 | 1.276 | 2.638 | 176.43 | 57.9 |
| 6.7 | -4.62 | -5.65 | -5.61 | 5.61 | 6.90 | 6.78 | 1.232 | 2.610 | 177.21 | 58.2 |
| 6.8 | -4.54 | -5.73 | -5.55 | 5.37 | 6.58 | 6.46 | 1.187 | 2.584 | 178.10 | 58.5 |
| 6.9 | -4.46 | -5.77 | -5.49 | 5.10 | 6.21 | 6.15 | 1.138 | 2.557 | 178.81 | 58.9 |
| 7.0 | -4.35 | -5.77 | -5.44 | 4.81 | 5.83 | 5.86 | 1.089 | 2.525 | 179.12 | 59.3 |
| 7.1 | -4.18 | -5.74 | -5.40 | 4.55 | 5.45 | 5.57 | 1.043 | 2.489 | 179.08 | 59.6 |
| 7.2 | -3.99 | -5.66 | -5.36 | 4.34 | 5.08 | 5.27 | 1.000 | 2.450 | 178.78 | 59.8 |
| 7.3 | -3.79 | -5.53 | -5.31 | 4.19 | 4.74 | 4.95 | 0.960 | 2.408 | 178.16 | 59.9 |
| 7.4 | -3.60 | -5.39 | -5.21 | 4.10 | 4.44 | 4.62 | 0.928 | 2.365 | 177.41 | 59.8 |
| 7.5 | -3.48 | -5.25 | -5.07 | 4.05 | 4.18 | 4.32 | 0.899 | 2.326 | 176.81 | 59.8 |
| 7.6 | -3.41 | -5.11 | -4.92 | 3.97 | 3.94 | 4.06 | 0.872 | 2.289 | 176.30 | 59.8 |
| 7.7 | -3.33 | -4.97 | -4.77 | 3.89 | 3.72 | 3.84 | 0.847 | 2.252 | 175.78 | 59.8 |
| 7.8 | -3.27 | -4.84 | -4.64 | 3.81 | 3.53 | 3.63 | 0.824 | 2.220 | 175.51 | 59.9 |
| 7.9 | -3.23 | -4.74 | -4.52 | 3.73 | 3.33 | 3.41 | 0.797 | 2.190 | 175.36 | 60.1 |
| 8.0 | -3.19 | -4.61 | -4.37 | 3.61 | 3.11 | 3.18 | 0.766 | 2.155 | 174.73 | 60.4 |
| 8.1 | -3.12 | -4.46 | -4.17 | 3.50 | 2.92 | 2.96 | 0.740 | 2.113 | 173.47 | 60.4 |
| 8.2 | -3.05 | -4.30 | -3.95 | 3.42 | 2.76 | 2.81 | 0.723 | 2.072 | 172.20 | 60.2 |
| 8.3 | -3.02 | -4.18 | -3.75 | 3.36 | 2.62 | 2.72 | 0.711 | 2.038 | 171.44 | 59.9 |
| 8.4 | -3.01 | -4.05 | -3.60 | 3.26 | 2.46 | 2.65 | 0.695 | 2.009 | 171.01 | 59.9 |
| 8.5 | -2.99 | -3.91 | -3.47 | 3.13 | 2.30 | 2.58 | 0.676 | 1.978 | 170.40 | 60.0 |
| 8.6 | -2.93 | -3.75 | -3.35 | 2.99 | 2.17 | 2.50 | 0.657 | 1.943 | 169.38 | 59.9 |
| 8.7 | -2.83 | -3.61 | -3.23 | 2.86 | 2.07 | 2.44 | 0.644 | 1.907 | 168.15 | 59.6 |
| 8.8 | -2.71 | -3.47 | -3.13 | 2.78 | 1.97 | 2.38 | 0.635 | 1.873 | 167.03 | 59.2 |
| 8.9 | -2.62 | -3.34 | -3.05 | 2.75 | 1.87 | 2.32 | 0.628 | 1.842 | 166.20 | 58.8 |
| 9.0 | -2.56 | -3.20 | -2.97 | 2.73 | 1.78 | 2.25 | 0.621 | 1.816 | 165.62 | 58.5 |
| 9.1 | -2.54 | -3.05 | -2.89 | 2.70 | 1.71 | 2.16 | 0.612 | 1.789 | 165.02 | 58.3 |
| 9.2 | -2.54 | -2.91 | -2.78 | 2.65 | 1.67 | 2.09 | 0.605 | 1.763 | 164.41 | 58.0 |
| 9.3 | -2.53 | -2.80 | -2.67 | 2.56 | 1.65 | 2.04 | 0.599 | 1.740 | 164.00 | 57.6 |
| 9.4 | -2.50 | -2.73 | -2.58 | 2.47 | 1.62 | 2.01 | 0.591 | 1.718 | 163.72 | 57.4 |
| 9.5 | -2.45 | -2.66 | -2.49 | 2.38 | 1.55 | 1.98 | 0.581 | 1.695 | 163.23 | 57.2 |
| 9.6 | -2.40 | -2.57 | -2.42 | 2.32 | 1.48 | 1.96 | 0.574 | 1.671 | 162.55 | 56.9 |
| 9.7 | -2.36 | -2.45 | -2.36 | 2.26 | 1.43 | 1.95 | 0.571 | 1.649 | 162.08 | 56.5 |
| 9.8 | -2.33 | -2.36 | -2.34 | 2.20 | 1.41 | 1.94 | 0.567 | 1.631 | 162.03 | 56.2 |
| 9.9 | -2.29 | -2.29 | -2.32 | 2.14 | 1.39 | 1.90 | 0.560 | 1.616 | 162.16 | 56.1 |
| 10.0 | -2.25 | -2.22 | -2.29 | 2.09 | 1.35 | 1.84 | 0.550 | 1.600 | 162.13 | 56.2 |
| 10.1 | -2.23 | -2.14 | -2.26 | 2.05 | 1.30 | 1.79 | 0.541 | 1.582 | 161.90 | 56.1 |
| 10.2 | -2.22 | -2.05 | -2.22 | 2.00 | 1.28 | 1.74 | 0.535 | 1.565 | 161.83 | 56.0 |
| 10.5 | -2.24 | -1.90 | -2.14 | 1.73 | 1.25 | 1.60 | 0.499 | 1.530 | 162.84 | 56.7 |
| 11.0 | -1.91 | -1.65 | -1.92 | 1.25 | 1.03 | 1.22 | 0.414 | 1.413 | 157.50 | 58.6 |
| 11.5 | -1.54 | -1.42 | -1.64 | 1.05 | 0.98 | 1.03 | 0.392 | 1.299 | 151.37 | 56.7 |
| 12.0 | -1.26 | -1.22 | -1.38 | 0.95 | 0.80 | 0.84 | 0.363 | 1.191 | 144.84 | 55.7 |
| 12.5 | -1.08 | -1.02 | -1.14 | 0.88 | 0.67 | 0.71 | 0.345 | 1.094 | 138.64 | 54.3 |
| 13.0 | -0.97 | -0.81 | -0.97 | 0.75 | 0.55 | 0.62 | 0.317 | 1.008 | 132.79 | 54.0 |
| 13.5 | -0.75 | -0.45 | -0.76 | 0.57 | 0.47 | 0.51 | 0.298 | 0.862 | 117.97 | 50.6 |
| 14.0 | -0.49 | -0.11 | -0.53 | 0.53 | 0.74 | 0.44 | 0.391 | 0.729 | 103.41 | 38.3 |
| 14.5 | -0.28 | -0.42 | -0.34 | 0.67 | 0.95 | 0.47 | 0.464 | 0.750 | 110.27 | 32.7 |
| 15.0 | -0.22 | -0.49 | -0.16 | 0.67 | 0.71 | 0.49 | 0.446 | 0.699 | 106.27 | 30.6 |
| 15.5 | -0.16 | -0.31 | -0.16 | 0.73 | 0.58 | 0.59 | 0.478 | 0.660 | 103.74 | 27.4 |
| 16.0 | -0.26 | -0.15 | -0.06 | 0.77 | 0.61 | 0.55 | 0.502 | 0.639 | 103.65 | 24.5 |
| 16.5 | -0.31 | -0.16 | -0.07 | 0.67 | 0.65 | 0.57 | 0.489 | 0.646 | 108.05 | 25.6 |
| 17.0 | -0.23 | -0.18 | 0.05 | 0.51 | 0.59 | 0.56 | 0.472 | 0.584 | 100.58 | 25.1 |

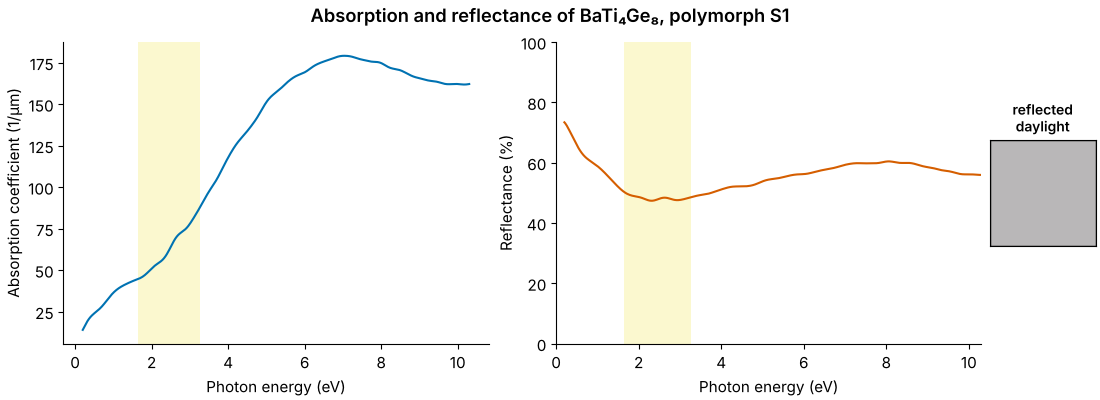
The absorption coefficient of the mean permittivity (left), and the reflectance face on as a mean over polarisations, smoothed by 0.05 eV (middle). Yellow marks the visible range. The square is the colour of reflected daylight.

Reflected daylight has the CIELAB coordinates L* 75, a* 1, b* 0, which is light grey.

### Energy loss and films

A fast electron loses energy in proportion to −Im(1/ε), which peaks at a plasmon, where ε₁ passes through zero. A peak at which ε₁ stays far from zero comes from transitions between bands, and the main plasmon can lie above the range shown. Local fields, which are left out, move such peaks. The curve is highest near the end of its range, and isn't reliable there, since local fields can damp such a rise strongly and the calculated bands are running out.

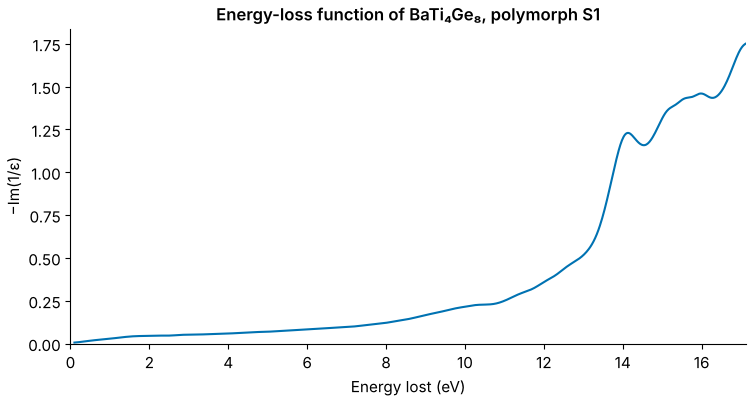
The loss function of the mean permittivity, as fast electrons would see it at small angles, smoothed by 0.1 eV.

A free-standing film of thickness d passes the share |(1 − r²) e^(iδ) / (1 − r² e^(2iδ))|² of the light, with r = (√ε − 1)/(√ε + 1) and δ = 2π √ε d/λ. The table gives it in %, for the mean permittivity.

| Wavelength (nm) | 5 nm | 20 nm | 50 nm |
| --- | --- | --- | --- |
| 193 | 34.2 | 2.6 | 0.0 |
| 248 | 27.9 | 2.7 | 0.0 |
| 355 | 31.3 | 5.6 | 0.3 |
| 405 | 35.0 | 7.3 | 0.8 |
| 486 | 38.2 | 8.7 | 1.5 |
| 589 | 44.4 | 11.5 | 2.7 |
| 656 | 46.6 | 12.5 | 3.3 |
| 1064 | 49.3 | 13.9 | 3.7 |
| 1550 | 51.1 | 14.8 | 4.2 |
| 2500 | 54.5 | 17.1 | 5.0 |

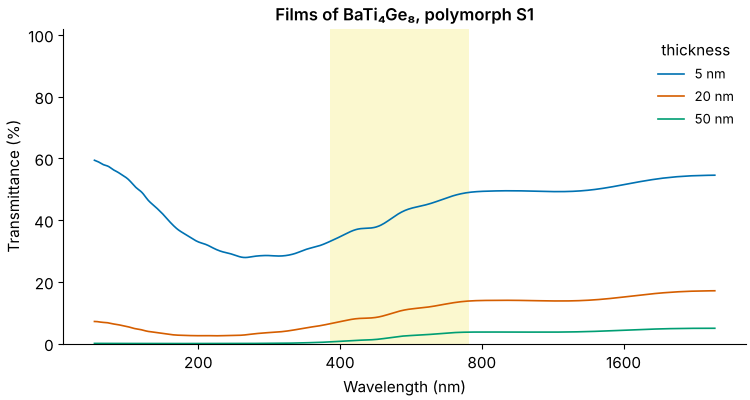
The transmittance of free-standing films of fine grains. Yellow marks the visible range.

### Error bars

Each value was found again on each mesh alone. Its error bar is their standard deviation. The meshes are close to each other, and all have the same count along a₃, so that covers only part of the sampling's error, and not the smearing, the functional or the assumed damping. Every mesh has the carriers' plasma energies, whose own error is left out.

|  | Value | 8×4×2 | 9×5×2 | 10×5×2 | ± |
| --- | --- | --- | --- | --- | --- |
| Plasma edge along y, where ε₁ first rises through zero (eV) | 0.39 | 0.21 | 0.28 | 0.47 | 0.13 |
| Reflectance at 193 nm (%) | 57.5 | 57.6 | 57.9 | 56.9 | 0.5 |
| Reflectance at 450 nm (%) | 48.1 | 48.3 | 48.1 | 47.8 | 0.2 |
| Reflectance at 589 nm (%) | 48.2 | 48.2 | 48.2 | 48.2 | 0.0 |
| Reflectance at 1550 nm (%) | 60.8 | 61.0 | 60.6 | 60.9 | 0.2 |

### Limits

n, k, α, the loss function and the films use the plain mean of ε, which is rough wherever ε₁ has unlike signs along the axes.
